# Work function: V2Fe5Te2S8, polymorph F2

The slabs' levels are VASP's, in r²SCAN+rVV10.

The nominal charges in V2Fe5Te2S8 are V +5, Fe +2, Te -2 and S -2.

## Set-up

The slabs are cut from F2-1, the ordering of polymorph F2 that stands for the most weight at 300 K, 97%. Some spins start up and the others down. No other order or filling of the orbitals was tried in the slabs. U is 1 eV on V and 2.1 eV on Fe, as calculated for this crystal. The crystal's cell and atoms were relaxed without U, and are kept. The slabs are those of the surface energies, with the same indices.

As it is calculated here the crystal is a metal, so it has a work function and no band edges. That is the energy from the Fermi level to the vacuum just outside a face.

## The (201) face

The slab has 51 atoms in 3 repeats of the crystal, and as cut is 14.2 Å thick. No thicker one was run in DFT.

This is VASP's electrostatic energy of an electron, averaged over planes, on the slab's own zero. Each pair is a height above the slab's middle in Å and the energy in eV.

```
−13.86 7.215; −13.36 7.215; −12.86 7.215; −12.36 7.215; −11.86 7.215; −11.36 7.215; −10.86 7.214; −10.36 7.213; −9.86 7.209; −9.36 7.190; −8.86 7.103; −8.36 6.703; −7.86 4.934; −7.36 −2.569; −6.86 −12.030; −6.36 −11.731; −5.86 −5.434; −5.36 −3.326; −4.86 −3.651; −4.36 −11.328; −3.86 −14.326; −3.36 −2.541; −2.86 4.267; −2.36 3.260; −1.86 −5.789; −1.36 −13.882; −0.86 −10.502; −0.36 −4.102; 0.14 −3.285; 0.64 −7.367; 1.14 −13.660; 1.64 −10.424; 2.14 0.445; 2.64 4.583; 3.14 1.850; 3.64 −10.198; 4.14 −14.652; 4.64 −6.216; 5.14 −2.910; 5.64 −4.120; 6.14 −9.047; 6.64 −13.369; 7.14 −7.194; 7.64 2.859; 8.14 6.239; 8.64 7.001; 9.14 7.168; 9.64 7.204; 10.14 7.212; 10.64 7.214; 11.14 7.215; 11.64 7.215; 12.14 7.215; 12.64 7.215; 13.14 7.215; 13.64 7.215
```

The vacuum level, read 1.5 Å from the cell's edge, is 7.215 eV. It changes by 0.000 eV over the next 0.7 Å inward.

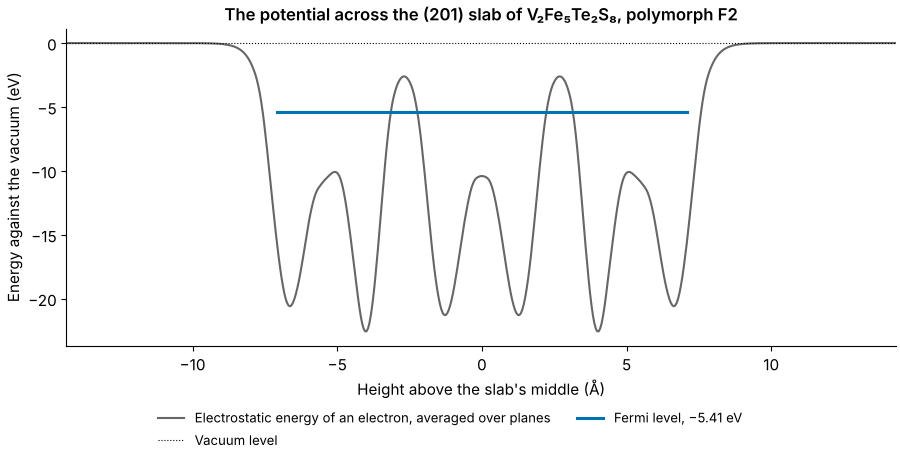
The potential across the (201) slab in r²SCAN+rVV10+U, with its Fermi level.

At each point of the relaxation the driver returned the mean vacuum level and the Fermi level, in eV.

| Point | Vacuum | Fermi level | Difference |
| --- | --- | --- | --- |
| 1 | 7.200 | 1.908 | 5.292 |
| 2 | 7.211 | 1.868 | 5.343 |
| 3 | 7.215 | 1.809 | 5.406 |

```
 E-fermi :   1.8091     XC(G=0):  -6.8777     alpha+bet : -7.3835
```

The slab's Fermi level is 1.809 eV, so its work function is 5.41 eV.

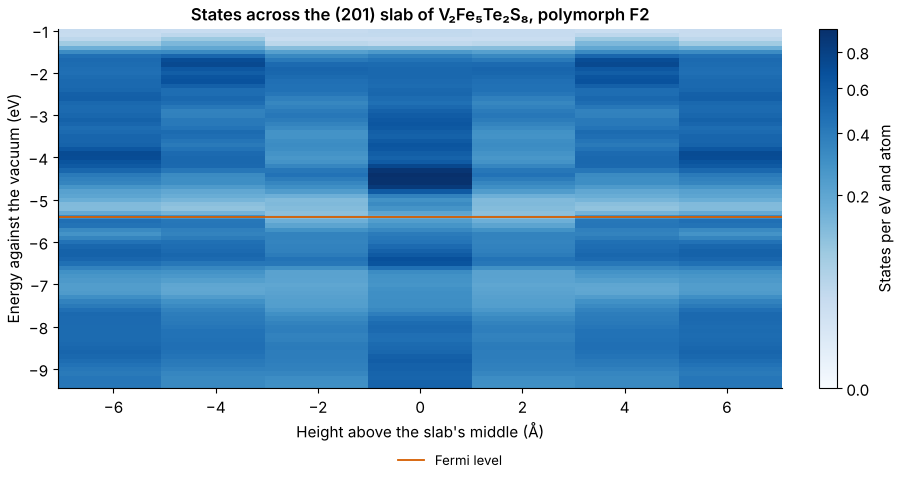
The density of states in slices across the (201) slab in r²SCAN+rVV10+U, counting only what lies within the atoms' spheres, with each atom shared between its two nearest slices. It comes from a 10×2×1 mesh with each level broadened by a Gaussian of 0.1 eV, so edges are blurred and a wide band can show false dips. The colour scale is stretched at its low end, so that faint states show.

To test the mesh, the starting geometry of (201) is run on 10×2×1 and on 13×3×1. The Fermi level and the planar averages, on each in turn:

```
 E-fermi :   1.9076     XC(G=0):  -6.7552     alpha+bet : -7.3835

−12.86 7.200; −11.36 7.201; −9.86 7.198; −8.36 7.037; −6.86 −5.266; −5.36 −4.813; −3.86 −15.979; −2.36 2.793; −0.86 −10.471; 0.64 −7.331; 2.14 0.213; 3.64 −15.290; 5.14 −4.052; 6.64 −9.915; 8.14 6.892; 9.64 7.196; 11.14 7.201; 12.64 7.200

 E-fermi :   1.8729     XC(G=0):  -6.7075     alpha+bet : -7.3835

−12.86 7.147; −11.36 7.151; −9.86 7.155; −8.36 7.003; −6.86 −5.293; −5.36 −4.830; −3.86 −15.988; −2.36 2.849; −0.86 −10.307; 0.64 −7.141; 2.14 0.286; 3.64 −15.298; 5.14 −4.066; 6.64 −9.941; 8.14 6.859; 9.64 7.155; 11.14 7.152; 12.64 7.147
```

The work function is 7.200 − (1.908) = 5.292 eV on the first, and 7.147 − (1.873) = 5.274 on the second.

## Result and limits

In r²SCAN+rVV10+U the work function is 5.41 eV on (201). On (201) a finer mesh changes it by 0.02 eV. Where a face was relaxed in DFT, its error bar adds that to its last step's change in quadrature, and leaves out the slab's thickness and the functional. The faces are clean and in vacuum. Water, adsorbates or another termination add dipoles, which would move these levels. Spin–orbit coupling is left out. The error of U isn't in the bar.

With the slabs' settings the crystal itself has forces of up to 0.94 eV/Å, so it is far from rest under U. No error bar covers that.

Further known sources of error: an incomplete relaxation.
